# Growing a film: the amorphous limit and substrates: V2Fe5Te2S8, polymorph F2

The nominal charges in V2Fe5Te2S8 are V +5, Fe +2, Te -2 and S -2.

Five copies of S1, of 102 atoms each, were melted in the learned potential at 2500 K, which is superheated and no melting point, and held there for 8 ps. Each liquid was relaxed as it stood, and also cooled from 1875 to 500 K at 43 K/ps and then relaxed.

To melt it, the crystal was expanded and heated in steps. The slowest element's mean square displacement in each step, as the median of the five, and then in each held liquid over its second half:
```
1200 K  0.24 Å²
1600 K  0.45 Å²
2000 K  1.31 Å²
2500 K  8.97 Å²
in the liquids: 20.6 16.6 21.4 24.0 18.7 Å²
```

Energies in meV/atom at 0 K. Strongest Bragg peak (S1 has 1.00; above 0.5 not counted as a glass). Share of the nominal anions bonded to another one.
```
melt  quench   E - E(S1)  V/V(S1)  Bragg peak  paired anions
   1  at once     +211.9     1.18        0.26           0.38
   2  at once     +225.2     1.17        0.20           0.37
   3  at once     +239.3     1.19        0.23           0.43
   4  at once     +230.1     1.20        0.22           0.42
   5  at once     +235.0     1.17        0.19           0.32
   1  cooled      +172.4     1.22        0.22           0.30
   2  cooled      +168.3     1.15        0.35           0.30
   3  cooled      +167.6     1.24        0.34           0.27
   4  cooled      +175.6     1.20        0.23           0.32
   5  cooled      +154.0     1.16        0.24           0.25
at once: 5 glasses, lowest +211.9, mean +228.3, standard deviation 10.6
cooled: 5 glasses, lowest +154.0, mean +167.6, standard deviation 8.3
```

The samples are small and were cooled in picoseconds, so a real amorphous film would lie lower, and the limit is an upper bound. The standard deviation is between melts, and leaves out the error of the potential. Only lattices were compared, with nothing calculated of the interface or of reactions at it. Matches in large cells often arise by chance. The glasses have more bonds between anions than the crystal, so they aren't quite the same compound in another arrangement.

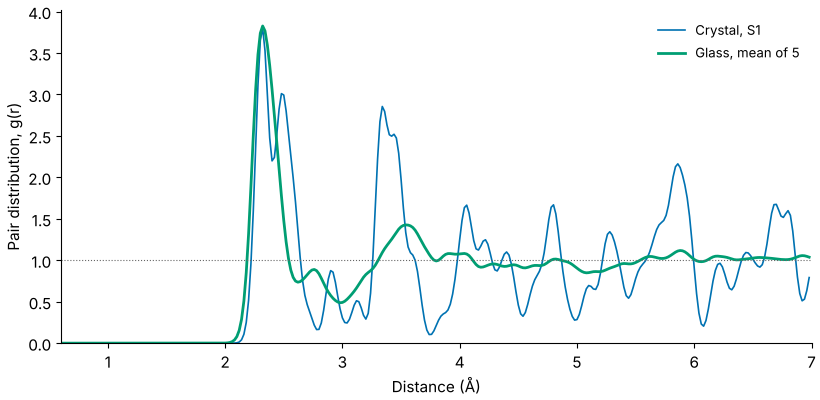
The pair distribution of all atoms in S1 and in the cooled glasses, broadened by 0.05 Å.

Each close polymorph's matches follow. Planes are indexed in the conventional cell on the first line, and a positive strain stretches the film.

```
F2: C2/m, a b c 28.610 3.391 6.023, angles 90.0 96.0 90.0, from DFT, at this ordering's positions with shared sites taken as one
substrate  face        film plane  cells, film:substrate  area (Å²)  film's strains (%)
GaAs       (1 1 1)     (1 0 0)                       2:3       41.5  +2.02 -0.51
Ge         (1 1 1)     (1 0 0)                       2:3       41.5  +2.10 -0.42
SrTiO3     (1 1 0)     (2 0 1)                       2:5      107.4  +0.99 -2.56
MgO        (0 0 1)     (2 0 1)                      2:12      105.2  -0.65 -3.00
substrates that match: 4 of 29
```

```
F3: P1, a b c 5.728 6.947 15.072, angles 83.6 89.5 89.5, from DFT, at this ordering's positions with shared sites taken as one
substrate  face        film plane  cells, film:substrate  area (Å²)  film's strains (%)
Au         (1 1 1)     (0 1 0)                      1:12       87.5  +1.44 -0.10
KTaO3      (1 1 0)     (0 1 1)                       1:4       89.7  +0.37 -1.70
LiF        (0 0 1)     (0 0 1)                      2:10       79.1  +1.27 -1.86
Ge         (1 1 0)     (0 1 1)                       1:4       90.4  +0.78 -1.30
MgAl2O4    (0 0 1)     (0 1 -1)                      1:3       97.5  -0.12 -1.37
GaAs       (1 1 0)     (0 1 1)                       1:4       90.3  +0.69 -1.38
substrates that match: 9 of 29, the first 6 shown
```

```
S613: P1, a b c 3.467 6.075 28.802, angles 87.6 88.9 89.9, from DFT
substrate  face        film plane  cells, film:substrate  area (Å²)  film's strains (%)
Ge         (1 1 1)     (0 0 1)                       2:3       41.5  -0.11 -1.29
GaAs       (1 1 1)     (0 0 1)                       2:3       41.5  -0.19 -1.37
substrates that match: 2 of 29
```

```
S693: P1, a b c 3.473 6.116 28.854, angles 92.9 90.2 90.1, from DFT
substrate  face        film plane  cells, film:substrate  area (Å²)  film's strains (%)
Ge         (1 1 1)     (0 0 1)                       2:3       41.5  -0.29 -1.95
GaAs       (1 1 1)     (0 0 1)                       2:3       41.5  -0.37 -2.03
substrates that match: 2 of 29
```

```
S611: P1, a b c 3.489 6.057 29.015, angles 94.2 92.1 90.0, from DFT
substrate  face        film plane  cells, film:substrate  area (Å²)  film's strains (%)
Ge         (1 1 1)     (0 0 1)                       2:3       41.5  -0.75 -0.99
GaAs       (1 1 1)     (0 0 1)                       2:3       41.5  -0.83 -1.07
substrates that match: 2 of 29
```

```
S604: P1, a b c 3.475 6.096 28.674, angles 94.0 90.2 90.0, from DFT
substrate  face        film plane  cells, film:substrate  area (Å²)  film's strains (%)
Ge         (1 1 1)     (0 0 1)                       2:3       41.5  -0.37 -1.62
GaAs       (1 1 1)     (0 0 1)                       2:3       41.5  -0.45 -1.71
substrates that match: 2 of 29
```

```
S938: P1, a b c 3.535 6.114 28.478, angles 92.2 90.4 90.2, from DFT
substrate  face        film plane  cells, film:substrate  area (Å²)  film's strains (%)
Ge         (1 1 1)     (0 0 1)                       2:3       41.5  -1.83 -2.12
GaAs       (1 1 1)     (0 0 1)                       2:3       41.5  -1.91 -2.20
InP        (1 1 1)     (0 0 1)                       2:3       45.0  +2.20 +1.90
substrates that match: 3 of 29
```

```
S651: P1, a b c 3.472 6.103 28.733, angles 90.6 90.3 90.0, from DFT
substrate  face        film plane  cells, film:substrate  area (Å²)  film's strains (%)
Ge         (1 1 1)     (0 0 1)                       2:3       41.5  -0.27 -1.73
GaAs       (1 1 1)     (0 0 1)                       2:3       41.5  -0.35 -1.82
substrates that match: 2 of 29
```

```
S605: P1, a b c 3.479 6.072 28.823, angles 86.8 89.8 89.9, from DFT
substrate  face        film plane  cells, film:substrate  area (Å²)  film's strains (%)
Ge         (1 1 1)     (0 0 1)                       2:3       41.5  -0.48 -1.24
GaAs       (1 1 1)     (0 0 1)                       2:3       41.5  -0.56 -1.32
substrates that match: 2 of 29
```

Those substrates' conventional cells, in Å, as relaxed in r²SCAN+rVV10:
```
GaAs     F-43m     5.649 5.649 5.649
Ge       Fd-3m     5.654 5.654 5.654
SrTiO3   Pm-3m     3.897 3.897 3.897
MgO      Fm-3m     4.187 4.187 4.187
Au       Fm-3m     4.103 4.103 4.103
KTaO3    Pm-3m     3.982 3.982 3.982
LiF      Fm-3m     3.977 3.977 3.977
MgAl2O4  Fd-3m     8.064 8.064 8.064
InP      F-43m     5.887 5.887 5.887
```
